# The vibrations of Zn3Ag2As2O9

The nominal charges in Zn3Ag2As2O9 are Zn +2, Ag +1, As +5 and O -2. These are the harmonic vibrations of its low states, in a learned interatomic potential.

## S1, at 0.0 meV/atom

Harmonic phonons, in a supercell of 64 atoms: the mean frequency is 10.39 THz and the highest 27.60 THz.
At Γ, in THz: 0.00 0.00 0.00 1.39 1.78 2.19 2.56 2.75 3.10 3.22 3.81 3.87 4.08 4.42 4.49 4.63 4.94 5.32 5.86 6.11 6.64 6.99 7.29 7.50 7.82 8.12 8.99 9.55 10.07 11.24 11.76 11.91 12.32 12.77 13.26 14.49 14.91 15.65 16.58 19.61 23.39 23.51 24.15 24.75 25.11 25.30 25.72 27.26
This small supercell only interpolates most wave vectors, so imaginary modes in it are weak evidence of instability. They came out at q = (0, 0.333, -0.333), 0.34i THz.
On the mesh, 0.1% of the modes came out below 0.3i THz. Imaginary modes count as real in what follows.
The zero-point energy is 64.5 meV/atom. The vibrational free energy is 24.9 meV/atom at 300 K and -215.2 at 900 K, with entropies of 2.97 and 5.89 k per atom.

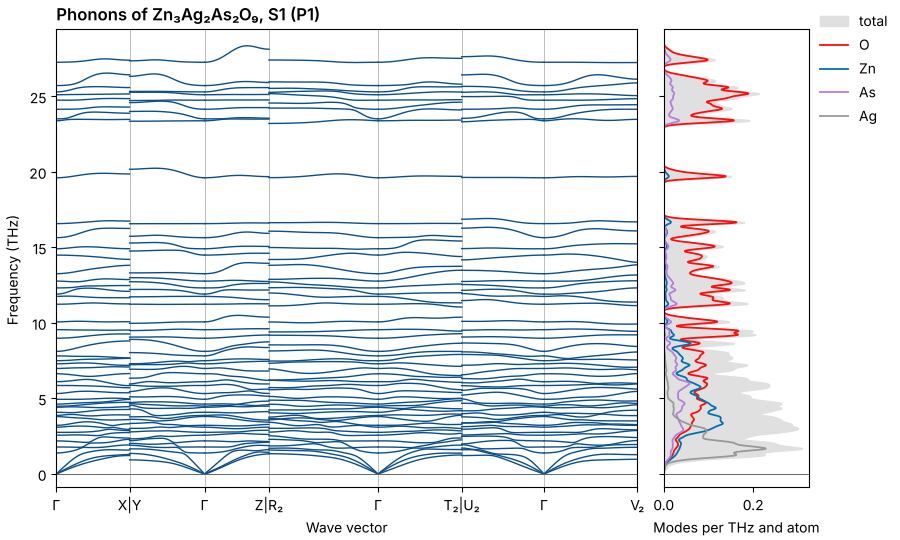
The phonon dispersion of S1, the lowest state, and its density of states by element, from finite displacements in a supercell of 1024 atoms in the learned potential, with no splitting of longitudinal and transverse optical modes at Γ. No branch is imaginary. The search's smaller supercell had given 0.34i THz at q = (0, 0.333, -0.333), which this one doesn't bear out. The top tenth of the frequency range, which ends near 28.4 THz, is 86% O by kinetic energy, and the lowest 15% of the modes are 61% Ag and 17% Zn.

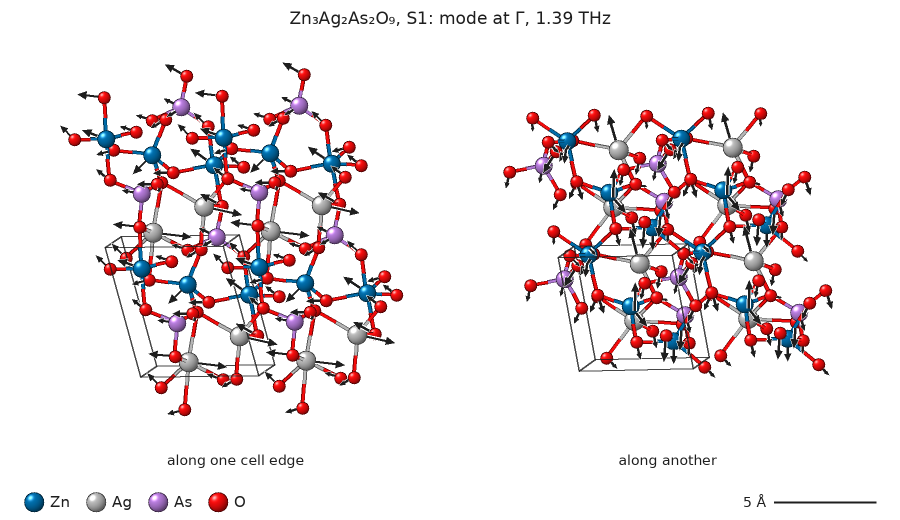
The lowest optical mode at Γ, in S1: 1.39 THz (46 cm⁻¹). By kinetic energy it is 59% Ag, 24% Zn and 10% O. The arrows give the atoms' displacements, much enlarged and seen along two edges of the cell. Those under 15% of the largest are left out.

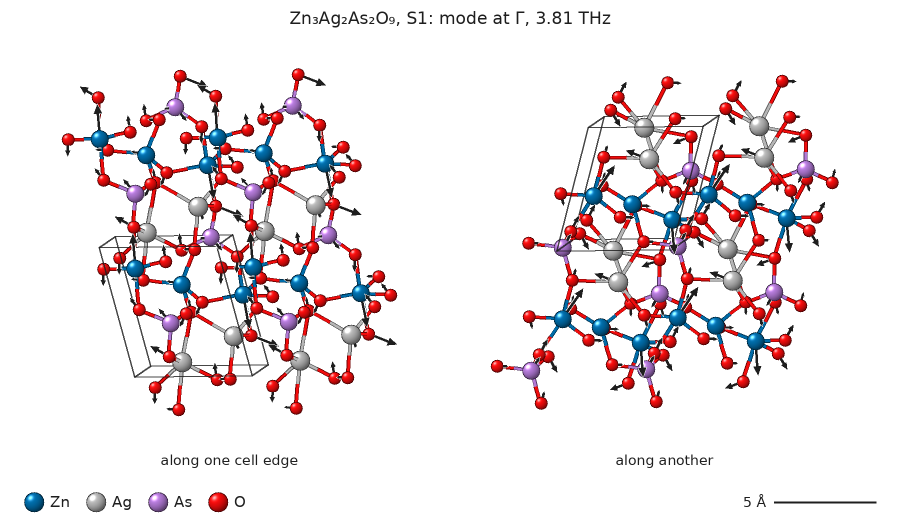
The mode at Γ in which Zn carries most of the motion, in S1: 3.81 THz (127 cm⁻¹). By kinetic energy it is 60% Zn, 15% O and 15% Ag. The arrows give the atoms' displacements, much enlarged and seen along two edges of the cell. Those under 15% of the largest are left out.

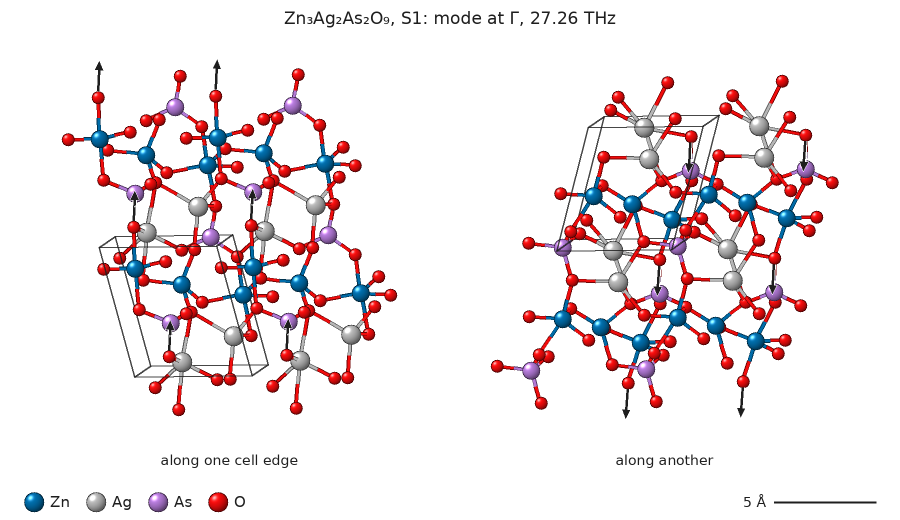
The highest mode at Γ, in S1: 27.26 THz (909 cm⁻¹). By kinetic energy it is 88% O and 12% As. The arrows give the atoms' displacements, much enlarged and seen along two edges of the cell. Those under 15% of the largest are left out.

## S5, at +4.9 meV/atom

Harmonic phonons, in a supercell of 128 atoms: the mean frequency is 10.39 THz and the highest 27.66 THz.
This small supercell only interpolates most wave vectors, so imaginary modes in it are weak evidence of instability. They came out at q = (0, 0.5, 0.5), 0.92i THz (its cell is too large to follow); q = (0, 0, 0.5), 0.59i THz (its cell is too large to follow); q = (0.5, 0, 0), 0.58i THz (its cell is too large to follow); q = (0, 0.5, 0), 0.51i THz (its cell is too large to follow).
On the mesh, 1.0% of the modes came out below 0.3i THz. Imaginary modes count as real in what follows.
The zero-point energy is 64.5 meV/atom. The vibrational free energy is 24.0 meV/atom at 300 K and -218.4 at 900 K, with entropies of 3.02 and 5.94 k per atom.

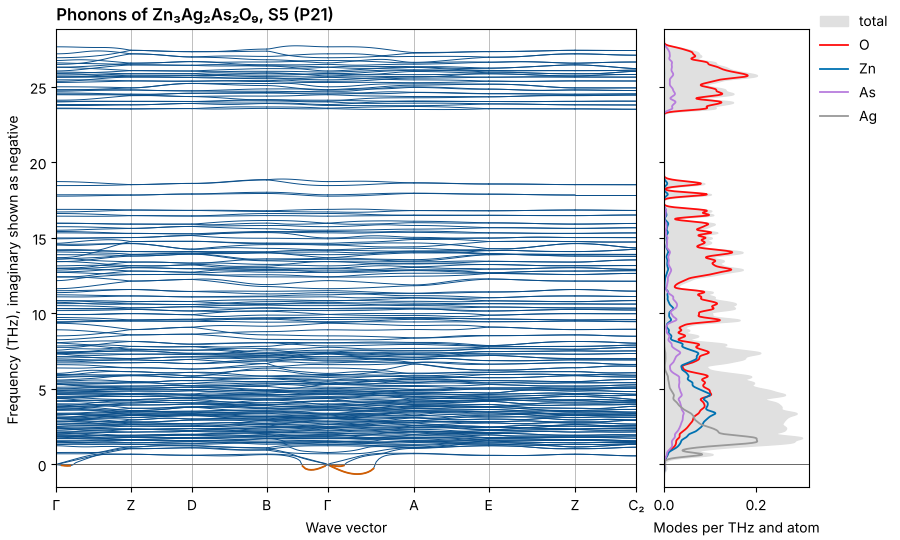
The phonon dispersion of S5, at +4.9 meV/atom, and its density of states by element, from finite displacements in a supercell of 512 atoms in the learned potential, with no splitting of longitudinal and transverse optical modes at Γ. A branch dips to 0.64i THz, but only where it is interpolated: at the wave vectors that the supercell holds, none is imaginary. The search's smaller supercell had given 0.92i THz at q = (0, 0.5, 0.5), which this one doesn't bear out. The top tenth of the frequency range, which ends near 27.7 THz, is 87% O by kinetic energy, and the lowest 15% of the modes are 57% Ag and 20% Zn.

## S11, at +7.9 meV/atom

Harmonic phonons, in a supercell of 64 atoms: the mean frequency is 10.39 THz and the highest 26.73 THz.
At Γ, in THz: 0.00 0.00 0.00 1.03 1.70 1.93 2.34 2.66 2.99 3.30 3.41 3.71 3.95 4.14 4.27 4.56 4.91 5.17 5.60 5.93 6.46 6.95 7.45 7.76 8.53 8.73 9.27 10.46 10.69 11.58 11.84 12.08 12.44 13.49 13.65 14.29 14.69 15.15 16.65 17.36 23.55 23.98 24.17 25.10 25.45 25.59 25.87 26.01
At the few wave vectors tested for instability, no mode lies below 0.3i THz.
The zero-point energy is 64.5 meV/atom. The vibrational free energy is 24.5 meV/atom at 300 K and -216.4 at 900 K, with entropies of 2.99 and 5.91 k per atom.

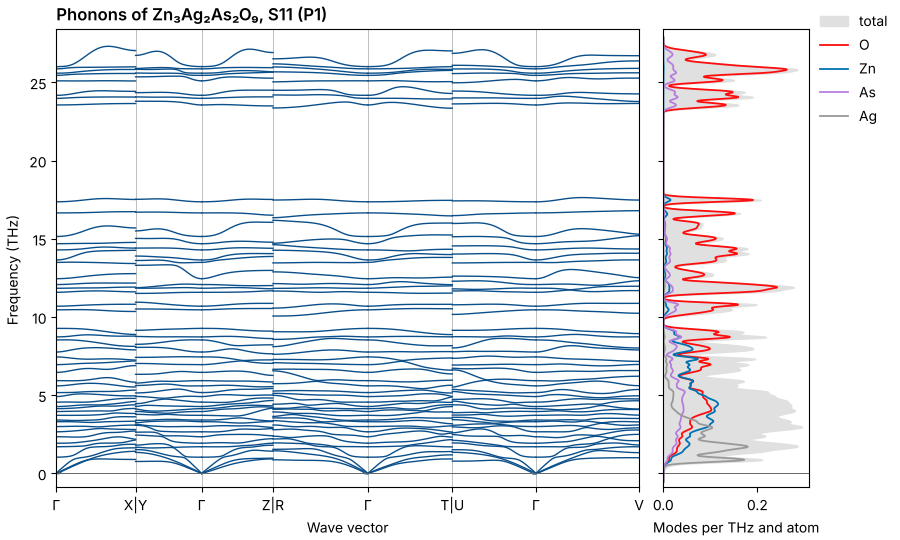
The phonon dispersion of S11, at +7.9 meV/atom, and its density of states by element, from finite displacements in a supercell of 1024 atoms in the learned potential, with no splitting of longitudinal and transverse optical modes at Γ. No branch is imaginary by more than 0.1i THz. The top tenth of the frequency range, which ends near 27.3 THz, is 87% O by kinetic energy, and the lowest 15% of the modes are 55% Ag and 21% Zn.
